# Isotope shifts of the vibrations: NaZn6Cu6Ag5I24, polymorph F2

The nominal charges in NaZn6Cu6Ag5I24 are Na +1, Zn +2, Cu +1, Ag +1 and I -1.

## Ordering F2-51 (P1)

It stands for 48% of the polymorph at 300 K. Its modes are its own, so what follows isn't averaged with other orderings.

The modes are from r²SCAN+rVV10, in our DFT code.

Changing an isotope changes the masses and leaves the force constants alone, so the shifts show which atoms each line belongs to. The dynamical matrix was built again from the force constants that were calculated for the vibrations at Γ, with each of the elements below in turn given another mass, and modes were paired by the overlap of their eigenvectors. A star marks a pair whose squared overlap is under 0.7, where the new mass mixes neighbouring modes and the shift means little. The masses are physical constants.

| Element | Usual mass (amu) | Substituted mass (amu) |
| --- | --- | --- |
| Zn | 65.380 | 67.925 |
| Cu | 63.546 | 64.928 |
| Ag | 107.868 | 108.905 |

| cm⁻¹ | Symmetry | Zn's share (%), and shift with ⁶⁸Zn (cm⁻¹) | Cu's share (%), and shift with ⁶⁵Cu (cm⁻¹) | Ag's share (%), and shift with ¹⁰⁹Ag (cm⁻¹) |
| --- | --- | --- | --- | --- |
| 23.7 | A | 4, -0.02 | 3, -0.01 | 32, -0.04 |
| 24.3 | A | 4, -0.02 | 2, -0.01 | 41, -0.05 |
| 25.5 | A | 2, -0.01 | 3, -0.01 | 44, -0.05 |
| 26.4 | A | 3, -0.01 | 4, -0.01 | 41, -0.05 |
| 27.3 | A | 5, -0.02 | 9, -0.03 | 27, -0.04 |
| 28.1 | A | 7, -0.04 | 5, -0.02 | 32, -0.04 |
| 28.6 | A | 6, -0.03 | 3, -0.01 | 31, -0.04 |
| 29.3 | A | 2, -0.01 | 6, -0.02 | 35, -0.05 |
| 29.5 | A | 4, -0.02 | 5, -0.02 | 37, -0.05 |
| 29.9 | A | 3, -0.02 | 5, -0.02 | 37, -0.05 |
| 31.0 | A | 5, -0.03 | 5, -0.02 | 31, -0.05 |
| 31.7 | A | 8, -0.05 | 8, -0.03 | 21, -0.03 |
| 32.6 | A | 5, -0.03 | 6, -0.02 | 25, -0.04 |
| 33.4 | A | 6, -0.04 | 6, -0.02 | 33, -0.05 |
| 34.9 | A | 5, -0.03 | 8, -0.03 | 35, -0.06 |
| 35.6 | A | 8, -0.06 | 12, -0.05 | 17, -0.03 |
| 37.3 | A | 5, -0.03 | 10, -0.04 | 28, -0.05 |
| 38.3 | A | 6, -0.05 | 15, -0.06 | 16, -0.03 |
| 38.6 | A | 10, -0.08 | 9, -0.04 | 13, -0.02 |
| 39.0 | A | 8, -0.06 | 14, -0.06 | 16, -0.03 |
| 39.5 | A | 5, -0.04 | 16, -0.07 | 15, -0.03 |
| 40.7 | A | 7, -0.06 | 20, -0.09 | 11, -0.02 |
| 41.6 | A | 9, -0.07 | 18, -0.08 | 11, -0.02 |
| 43.1 | A | 9, -0.07 | 16, -0.07 | 10, -0.02 |
| 43.2 | A | 9, -0.07 | 21, -0.10 | 8, -0.02 |
| 45.4 | A | 7, -0.06 | 19, -0.09 | 5, -0.01 |
| 45.9 | A | 10, -0.09 | 14, -0.07 | 10, -0.02 |
| 48.2 | A | 9, -0.08 | 20, -0.11 | 8, -0.02 |
| 48.5 | A | 11, -0.10 | 23, -0.12 | 7, -0.02 |
| 49.3 | A | 12, -0.11 | 12, -0.06 | 8, -0.02 |
| 49.5 | A | 13, -0.13 | 16, -0.09 | 7, -0.02 |
| 50.5 | A | 11, -0.11 | 21, -0.11 | 8, -0.02 |
| 51.6 | A | 11, -0.11 | 16, -0.09 | 7, -0.02 |
| 52.0 | A | 10, -0.11 | 19, -0.10 | 5, -0.01 |
| 53.3 | A | 17, -0.18 | 14, -0.08 | 7, -0.02 |
| 53.8 | A | 17, -0.18 | 12, -0.07 | 6, -0.01 |
| 54.5 | A | 11, -0.12 | 21, -0.12 | 7, -0.02 |
| 55.7 | A | 12, -0.15 | 15, -0.09 | 3, -0.01 |
| 55.7 | A | 12, -0.11 | 15, -0.08 | 5, -0.01 |
| 56.7 | A | 15, -0.17 | 11, -0.07 | 5, -0.01 |
| 58.3 | A | 16, -0.18 | 13, -0.09 | 6, -0.02 |
| 58.7 | A | 17, -0.19 | 11, -0.07 | 8, -0.02 |
| 59.4 | A | 18, -0.20 | 10, -0.07 | 5, -0.02 |
| 59.7 | A | 21, -0.24 | 11, -0.07 | 5, -0.01 |
| 61.5 | A | 17, -0.20 | 13, -0.09 | 3, -0.01 |
| 61.8 | A | 20, -0.23 | 6, -0.04 | 4, -0.01 |
| 62.3 | A | 17, -0.20 | 9, -0.06 | 4, -0.01 |
| 63.9 | A | 16, -0.20 | 22, -0.15 | 3, -0.01 |
| 64.7 | A | 18, -0.23 | 14, -0.09 | 5, -0.02 |
| 69.9 | A | 9, -0.12 | 20, -0.15 | 5, -0.02 |
| 70.3 | A | 9, -0.12 | 18, -0.14 | 4, -0.01 |
| 79.8 | A | 3, -0.05 | 2, -0.02 | 2, -0.01 |
| 87.0 | A | 0, -0.01 | 1, 0.00 | 1, 0.00 |
| 90.5 | A | 4, -0.08 | 4, -0.03 | 6, -0.02 |
| 92.9 | A | 3, -0.05 | 5, -0.05 | 6, -0.03 |
| 96.9 | A | 3, -0.05 | 4, -0.05 | 10, -0.05 |
| 98.0 | A | 4, -0.07 | 3, -0.03 | 11, -0.05 |
| 99.6 | A | 3, -0.07 | 6, -0.07 | 8, -0.04 |
| 100.9 | A | 3, -0.05 | 8, -0.09 | 18, -0.09 |
| 101.5 | A | 2, -0.05 | 8, -0.09 | 16, -0.08 |
| 102.4 | A | 2, -0.05 | 7, -0.08 | 24, -0.12 |
| 104.4 | A | 4, -0.07 | 8, -0.09 | 22, -0.11 |
| 105.4 | A | 2, -0.04 | 3, -0.03 | 32, -0.16 |
| 106.6 | A | 3, -0.06 | 5, -0.06 | 26, -0.13 |
| 107.2 | A | 2, -0.04 | 6, -0.08 | 34, -0.17 |
| 108.3 | A | 1, -0.03 | 5, -0.05 | 28, -0.15 |
| 110.0 | A | 2, -0.04 | 4, -0.05 | 23, -0.12 |
| 111.2 | A | 2, -0.03 | 6, -0.07 | 26, -0.13 |
| 111.8 | A | 1, -0.02 | 11, -0.13 | 27, -0.14 |
| 113.5 | A | 1, -0.02 | 9, -0.11 | 26, -0.14 |
| 114.0 | A | 1, -0.02 | 14, -0.18 | 22, -0.12 |
| 116.2 | A | 2, -0.03 | 5, -0.07 | 31, -0.17 |
| 117.5 | A | 2, -0.04 | 7, -0.10 | 27, -0.15 |
| 118.3 | A | 1, -0.03 | 16, -0.20 | 18, -0.10 |
| 118.7 | A | 1, -0.01 | 9, -0.12 | 29, -0.17 |
| 119.7 | A | 1, -0.02 | 10, -0.13 | 17, -0.10 |
| 120.6 | A | 2, -0.04 | 13, -0.17 | 24, -0.14 |
| 122.1 | A | 1, -0.02 | 15, -0.21 | 13, -0.07 |
| 124.4 | A | 1, -0.03 | 29, -0.41 | 9, -0.06 |
| 125.1 | A | 1, -0.03 | 20, -0.28 | 20, -0.12 |
| 126.1 | A | 0, -0.01 | 29, -0.37 | 15, -0.09 |
| 126.7 | A | 1, -0.02 | 21, -0.31 | 18, -0.11 |
| 128.1 | A | 1, -0.01 | 21, -0.26 | 10, -0.06 |
| 129.1 | A | 0, -0.01 | 21, -0.36 | 16, -0.10 |
| 129.9 | A | 0, -0.01 | 25, -0.34 | 6, -0.04 |
| 130.4 | A | 0, -0.01 | 21, -0.26 | 4, -0.02 |
| 131.3 | A | 1, -0.01 | 33, -0.41 | 5, -0.03 |
| 132.9 | A | 0, -0.01 | 23, -0.32 | 21, -0.13 |
| 133.8 | A | 0, -0.01 | 50, -0.70 | 3, -0.02 |
| 135.4 | A | 1, -0.03 | 52, -0.75 | 2, -0.01 |
| 135.9 | A | 1, -0.02 | 50, -0.73 | 1, -0.01 |
| 136.3 | A | 1, -0.02 | 53, -0.77 | 1, 0.00 |
| 137.2 | A | 1, -0.02 | 49, -0.72 | 1, -0.01 |
| 137.8 | A | 1, -0.02 | 50, -0.74 | 1, -0.01 |
| 138.1 | A | 0, -0.01 | 51, -0.73 | 0, 0.00 |
| 138.6 | A | 0, -0.01 | 48, -0.70 | 1, 0.00 |
| 139.1 | A | 0, -0.01 | 52, -0.77 | 1, 0.00 |
| 139.4 | A | 1, -0.02 | 49, -0.72 | 1, -0.01 |
| 140.3 | A | 1, -0.02 | 47, -0.70 | 0, 0.00 |
| 140.6 | A | 1, -0.02 | 51, -0.75 | 0, 0.00 |
| 141.4 | A | 1, -0.02 | 48, -0.72 | 0, 0.00 |
| 142.8 | A | 1, -0.02 | 50, -0.75 | 1, 0.00 |
| 164.5 | A | 66, -2.04 | 0, -0.01 | 0, 0.00 |
| 166.0 | A | 62, -1.99 | 1, -0.01 | 0, 0.00 |
| 166.5 | A | 62, -1.96 | 1, -0.01 | 0, 0.00 |
| 168.6 | A | 58, -1.97 | 1, -0.01 | 0, 0.00 |
| 169.4 | A | 39, -1.29* | 0, -0.01 | 0, 0.00 |
| 170.1 | A | 62, -2.13* | 1, -0.01 | 0, 0.00 |
| 170.6 | A | 47, -1.55 | 0, -0.01 | 0, 0.00 |
| 171.8 | A | 46, -1.76* | 0, -0.01 | 0, 0.00 |
| 172.4 | A | 53, -1.29* | 1, -0.01 | 0, 0.00 |
| 173.0 | A | 64, -2.25* | 1, -0.01 | 0, 0.00 |
| 173.8 | A | 60, -1.80 | 1, -0.01 | 0, 0.00 |
| 175.7 | A | 60, -1.87 | 1, -0.01 | 0, 0.00 |
| 176.7 | A | 56, -1.91* | 0, -0.01 | 0, 0.00 |
| 177.1 | A | 65, -2.00* | 0, -0.01 | 0, 0.00 |
| 179.9 | A | 66, -2.22 | 0, -0.01 | 0, 0.00 |
| 181.9 | A | 66, -2.25 | 0, -0.01 | 0, 0.00 |
| 183.6 | A | 68, -2.34 | 0, -0.01 | 0, 0.00 |
| 184.4 | A | 65, -2.25 | 0, -0.01 | 0, 0.00 |
| 185.2 | A | 61, -2.20 | 1, -0.01 | 0, 0.00 |
| 186.2 | A | 66, -2.33 | 1, -0.01 | 0, 0.00 |
| 190.1 | A | 14, -0.39 | 0, -0.01 | 0, 0.00 |

For a small change of mass, or a mode that the element dominates, and unless the mode mixes with a near one of its own symmetry, a shift is close to ω[√(1 − s(1 − m/m′)) − 1], where m and m′ are the two masses and s is the element's share of the kinetic energy. That is exact for a diatomic molecule, and for any mode to first order in the change of mass. For the mode at 184 cm⁻¹ (A) with ⁶⁸Zn that is 183.6 × [√(1 − 0.676 × 0.0375) − 1] = -2.34 cm⁻¹, against -2.34 from the whole matrix. The shifts are harmonic, and leave out the change of volume and the disorder of a mixture of isotopes.

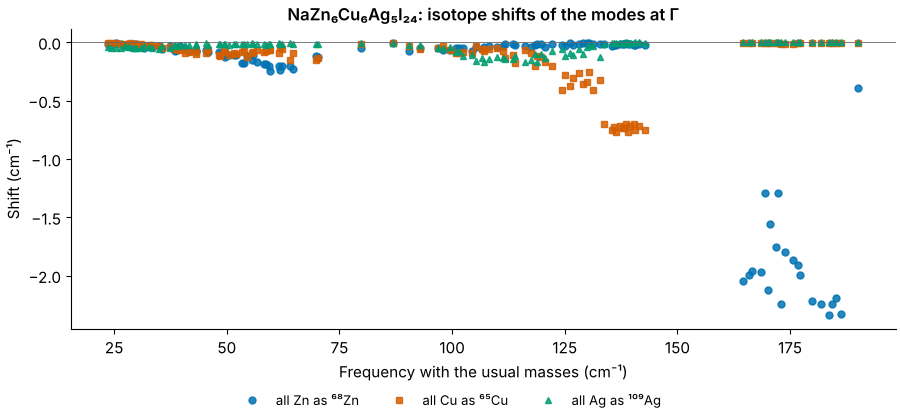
How far each real mode at Γ of ordering F2-51 (P1) moves when all atoms of one element are given another isotope's mass.

## Ordering F2-199 (P1)

It stands for 31% of the polymorph at 300 K. Its modes are its own, so what follows isn't averaged with other orderings.

The modes are from r²SCAN+rVV10, in our DFT code.

Changing an isotope changes the masses and leaves the force constants alone, so the shifts show which atoms each line belongs to. The dynamical matrix was built again from the force constants that were calculated for the vibrations at Γ, with each of the elements below in turn given another mass, and modes were paired by the overlap of their eigenvectors. A star marks a pair whose squared overlap is under 0.7, where the new mass mixes neighbouring modes and the shift means little. The masses are physical constants.

| Element | Usual mass (amu) | Substituted mass (amu) |
| --- | --- | --- |
| Zn | 65.380 | 67.925 |
| Ag | 107.868 | 108.905 |
| Cu | 63.546 | 64.928 |

| cm⁻¹ | Symmetry | Zn's share (%), and shift with ⁶⁸Zn (cm⁻¹) | Ag's share (%), and shift with ¹⁰⁹Ag (cm⁻¹) | Cu's share (%), and shift with ⁶⁵Cu (cm⁻¹) |
| --- | --- | --- | --- | --- |
| 23.1 | A | 3, -0.02 | 37, -0.04 | 2, -0.01 |
| 24.8 | A | 1, 0.00 | 40, -0.05 | 2, -0.01 |
| 25.5 | A | 5, -0.03 | 34, -0.04 | 5, -0.01 |
| 26.9 | A | 5, -0.02 | 44, -0.06 | 2, -0.01 |
| 27.5 | A | 5, -0.03 | 40, -0.05 | 3, -0.01 |
| 27.6 | A | 4, -0.02 | 23, -0.03 | 6, -0.02 |
| 28.1 | A | 5, -0.03 | 38, -0.05 | 3, -0.01 |
| 28.8 | A | 4, -0.02 | 35, -0.05 | 6, -0.02 |
| 29.7 | A | 5, -0.03 | 30, -0.04 | 8, -0.03 |
| 30.9 | A | 4, -0.03 | 33, -0.05 | 6, -0.02 |
| 31.1 | A | 4, -0.02 | 35, -0.05 | 6, -0.02 |
| 32.0 | A | 4, -0.03 | 29, -0.04 | 9, -0.03 |
| 33.1 | A | 5, -0.03 | 30, -0.05 | 10, -0.04 |
| 33.4 | A | 4, -0.03 | 25, -0.04 | 9, -0.03 |
| 34.7 | A | 7, -0.04 | 22, -0.04 | 12, -0.04 |
| 36.3 | A | 5, -0.04 | 22, -0.04 | 10, -0.04 |
| 36.6 | A | 6, -0.04 | 30, -0.05 | 8, -0.03 |
| 37.4 | A | 9, -0.07 | 13, -0.02 | 13, -0.05 |
| 37.7 | A | 9, -0.06 | 8, -0.01 | 13, -0.05 |
| 38.6 | A | 7, -0.05 | 28, -0.05 | 10, -0.04 |
| 40.8 | A | 8, -0.06 | 19, -0.04 | 11, -0.05 |
| 41.8 | A | 6, -0.05 | 17, -0.03 | 15, -0.07 |
| 42.5 | A | 11, -0.09 | 8, -0.02 | 15, -0.07 |
| 43.4 | A | 10, -0.09 | 6, -0.01 | 17, -0.08 |
| 44.3 | A | 6, -0.05 | 6, -0.01 | 22, -0.10 |
| 44.7 | A | 14, -0.12 | 3, -0.01 | 20, -0.10 |
| 45.2 | A | 6, -0.05 | 7, -0.01 | 19, -0.09 |
| 45.6 | A | 8, -0.07 | 3, -0.01 | 24, -0.12 |
| 47.8 | A | 12, -0.11 | 9, -0.02 | 12, -0.06 |
| 48.5 | A | 11, -0.10 | 10, -0.02 | 17, -0.09 |
| 50.6 | A | 13, -0.13 | 6, -0.01 | 15, -0.09 |
| 51.0 | A | 20, -0.20 | 7, -0.02 | 12, -0.07 |
| 51.9 | A | 13, -0.13 | 6, -0.01 | 16, -0.09 |
| 52.6 | A | 4, -0.04 | 6, -0.02 | 24, -0.14 |
| 53.1 | A | 13, -0.14 | 8, -0.02 | 16, -0.09 |
| 53.7 | A | 14, -0.14 | 4, -0.01 | 17, -0.10 |
| 54.5 | A | 13, -0.13 | 6, -0.01 | 20, -0.12 |
| 55.8 | A | 14, -0.15 | 3, -0.01 | 12, -0.07 |
| 55.9 | A | 15, -0.16 | 6, -0.02 | 17, -0.10 |
| 56.2 | A | 14, -0.15 | 5, -0.01 | 14, -0.09 |
| 57.5 | A | 14, -0.16 | 5, -0.01 | 15, -0.09 |
| 58.6 | A | 15, -0.17 | 5, -0.01 | 9, -0.06 |
| 59.4 | A | 17, -0.20 | 3, -0.01 | 17, -0.11 |
| 59.9 | A | 18, -0.21 | 8, -0.02 | 11, -0.07 |
| 61.4 | A | 15, -0.18 | 3, -0.01 | 13, -0.09 |
| 61.6 | A | 17, -0.20 | 4, -0.01 | 16, -0.10 |
| 63.3 | A | 20, -0.24 | 6, -0.02 | 9, -0.06 |
| 64.0 | A | 21, -0.25 | 4, -0.01 | 13, -0.09 |
| 65.3 | A | 18, -0.23 | 2, -0.01 | 12, -0.09 |
| 68.3 | A | 8, -0.11 | 6, -0.02 | 20, -0.15 |
| 71.9 | A | 9, -0.13 | 5, -0.02 | 16, -0.13 |
| 80.9 | A | 3, -0.04 | 2, -0.01 | 2, -0.02 |
| 86.5 | A | 0, -0.01 | 1, 0.00 | 1, -0.01 |
| 90.8 | A | 4, -0.07 | 4, -0.02 | 4, -0.04 |
| 93.2 | A | 3, -0.05 | 9, -0.04 | 5, -0.05 |
| 96.8 | A | 4, -0.08 | 8, -0.04 | 4, -0.04 |
| 97.5 | A | 2, -0.04 | 9, -0.04 | 5, -0.05 |
| 99.1 | A | 4, -0.08 | 12, -0.06 | 7, -0.07 |
| 100.4 | A | 3, -0.05 | 18, -0.08 | 7, -0.08 |
| 101.6 | A | 3, -0.06 | 12, -0.06 | 8, -0.09 |
| 103.4 | A | 3, -0.05 | 14, -0.07 | 8, -0.09 |
| 104.6 | A | 2, -0.04 | 34, -0.17 | 6, -0.07 |
| 105.0 | A | 3, -0.06 | 26, -0.13 | 8, -0.10 |
| 107.0 | A | 2, -0.03 | 30, -0.15 | 4, -0.05 |
| 109.0 | A | 2, -0.05 | 24, -0.13 | 6, -0.07 |
| 109.8 | A | 2, -0.04 | 20, -0.11 | 9, -0.11 |
| 110.5 | A | 1, -0.03 | 34, -0.18 | 5, -0.06 |
| 111.1 | A | 1, -0.02 | 29, -0.15 | 8, -0.09 |
| 112.0 | A | 2, -0.04 | 26, -0.14 | 9, -0.11 |
| 114.5 | A | 1, -0.03 | 22, -0.13 | 9, -0.11 |
| 114.8 | A | 1, -0.03 | 33, -0.18 | 8, -0.10 |
| 116.5 | A | 2, -0.04 | 24, -0.14 | 10, -0.14 |
| 116.7 | A | 1, -0.02 | 26, -0.14 | 10, -0.11 |
| 117.7 | A | 1, -0.03 | 29, -0.16 | 8, -0.11 |
| 119.3 | A | 1, -0.02 | 13, -0.07 | 7, -0.10 |
| 120.7 | A | 1, -0.02 | 17, -0.10 | 11, -0.15 |
| 121.7 | A | 1, -0.02 | 17, -0.10 | 25, -0.34 |
| 123.0 | A | 1, -0.03 | 22, -0.13 | 10, -0.14 |
| 125.0 | A | 1, -0.02 | 19, -0.11 | 21, -0.28 |
| 125.8 | A | 1, -0.02 | 24, -0.14 | 17, -0.27 |
| 126.4 | A | 1, -0.03 | 16, -0.10 | 26, -0.35 |
| 127.3 | A | 1, -0.02 | 20, -0.12 | 23, -0.35 |
| 127.8 | A | 0, -0.01 | 19, -0.11 | 19, -0.25 |
| 128.5 | A | 0, -0.01 | 12, -0.07 | 39, -0.53 |
| 129.8 | A | 0, -0.01 | 2, -0.01 | 6, -0.10 |
| 130.5 | A | 0, -0.01 | 9, -0.05 | 38, -0.51 |
| 131.1 | A | 0, -0.01 | 7, -0.04 | 38, -0.50 |
| 131.6 | A | 0, -0.01 | 5, -0.03 | 40, -0.55 |
| 133.2 | A | 1, -0.02 | 3, -0.02 | 40, -0.55 |
| 133.3 | A | 1, -0.02 | 4, -0.03 | 42, -0.59 |
| 134.3 | A | 1, -0.02 | 2, -0.01 | 47, -0.68 |
| 134.5 | A | 1, -0.01 | 1, 0.00 | 51, -0.71 |
| 136.0 | A | 1, -0.01 | 1, -0.01 | 45, -0.64 |
| 136.5 | A | 1, -0.02 | 2, -0.01 | 48, -0.68 |
| 136.9 | A | 1, -0.01 | 1, 0.00 | 50, -0.72 |
| 137.4 | A | 0, -0.01 | 2, -0.01 | 49, -0.70 |
| 138.4 | A | 1, -0.02 | 1, -0.01 | 47, -0.69 |
| 138.7 | A | 1, -0.02 | 0, 0.00 | 46, -0.67 |
| 139.2 | A | 1, -0.02 | 1, 0.00 | 47, -0.69 |
| 140.2 | A | 1, -0.01 | 1, 0.00 | 49, -0.72 |
| 141.3 | A | 1, -0.02 | 0, 0.00 | 52, -0.78 |
| 143.5 | A | 1, -0.03 | 0, 0.00 | 54, -0.82 |
| 163.0 | A | 65, -1.99 | 0, 0.00 | 1, -0.01 |
| 164.5 | A | 63, -1.97 | 0, 0.00 | 1, -0.01 |
| 165.5 | A | 66, -2.05 | 0, 0.00 | 0, -0.01 |
| 167.9 | A | 65, -2.06 | 0, 0.00 | 0, -0.01 |
| 169.6 | A | 40, -1.64 | 0, 0.00 | 0, -0.01 |
| 170.5 | A | 62, -1.97 | 0, 0.00 | 1, -0.01 |
| 171.3 | A | 64, -2.09 | 0, 0.00 | 0, -0.01 |
| 171.7 | A | 50, -1.71 | 0, 0.00 | 1, -0.01 |
| 172.4 | A | 65, -2.12 | 0, 0.00 | 1, -0.01 |
| 172.9 | A | 53, -1.28 | 0, 0.00 | 0, -0.01 |
| 173.3 | A | 65, -2.14 | 0, 0.00 | 0, -0.01 |
| 176.4 | A | 64, -2.13 | 0, 0.00 | 0, -0.01 |
| 177.8 | A | 62, -2.10 | 0, 0.00 | 1, -0.02 |
| 178.4 | A | 67, -2.26 | 0, 0.00 | 1, -0.01 |
| 181.1 | A | 64, -2.17 | 0, 0.00 | 1, -0.01 |
| 183.3 | A | 59, -2.14 | 0, 0.00 | 0, -0.01 |
| 184.3 | A | 63, -2.26 | 0, 0.00 | 0, -0.01 |
| 185.4 | A | 26, -1.07* | 0, 0.00 | 0, 0.00 |
| 186.0 | A | 60, -2.28 | 0, 0.00 | 0, -0.01 |
| 187.8 | A | 50, -1.48 | 0, 0.00 | 0, -0.01 |
| 189.3 | A | 33, -0.83 | 0, 0.00 | 0, -0.01 |

For a small change of mass, or a mode that the element dominates, and unless the mode mixes with a near one of its own symmetry, a shift is close to ω[√(1 − s(1 − m/m′)) − 1], where m and m′ are the two masses and s is the element's share of the kinetic energy. That is exact for a diatomic molecule, and for any mode to first order in the change of mass. For the mode at 186 cm⁻¹ (A) with ⁶⁸Zn that is 186.0 × [√(1 − 0.602 × 0.0375) − 1] = -2.11 cm⁻¹, against -2.28 from the whole matrix. The shifts are harmonic, and leave out the change of volume and the disorder of a mixture of isotopes.

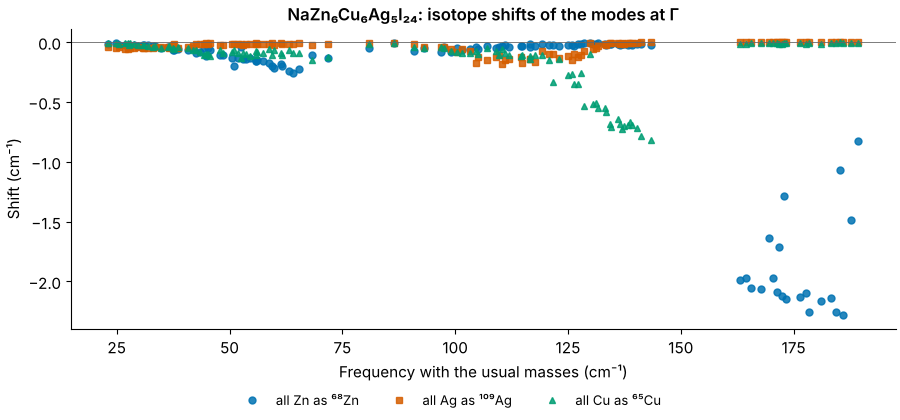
How far each real mode at Γ of ordering F2-199 (P1) moves when all atoms of one element are given another isotope's mass.

## Ordering F2-1 (P1)

It stands for 15% of the polymorph at 300 K. Its modes are its own, so what follows isn't averaged with other orderings.

The modes are from r²SCAN+rVV10, in our DFT code.

Changing an isotope changes the masses and leaves the force constants alone, so the shifts show which atoms each line belongs to. The dynamical matrix was built again from the force constants that were calculated for the vibrations at Γ, with each of the elements below in turn given another mass, and modes were paired by the overlap of their eigenvectors. A star marks a pair whose squared overlap is under 0.7, where the new mass mixes neighbouring modes and the shift means little. The masses are physical constants.

| Element | Usual mass (amu) | Substituted mass (amu) |
| --- | --- | --- |
| Cu | 63.546 | 64.928 |
| Zn | 65.380 | 67.925 |
| Ag | 107.868 | 108.905 |

| cm⁻¹ | Symmetry | Cu's share (%), and shift with ⁶⁵Cu (cm⁻¹) | Zn's share (%), and shift with ⁶⁸Zn (cm⁻¹) | Ag's share (%), and shift with ¹⁰⁹Ag (cm⁻¹) |
| --- | --- | --- | --- | --- |
| 24.9 | A | 7, -0.02 | 4, -0.02 | 24, -0.03 |
| 26.0 | A | 6, -0.02 | 4, -0.02 | 33, -0.04 |
| 27.0 | A | 6, -0.02 | 7, -0.04 | 27, -0.03 |
| 27.5 | A | 5, -0.01 | 5, -0.03 | 32, -0.04 |
| 27.8 | A | 3, -0.01 | 5, -0.03 | 42, -0.06 |
| 28.2 | A | 4, -0.01 | 4, -0.02 | 35, -0.05 |
| 28.9 | A | 4, -0.01 | 4, -0.02 | 36, -0.05 |
| 29.4 | A | 6, -0.02 | 2, -0.01 | 34, -0.05 |
| 30.5 | A | 9, -0.03 | 3, -0.02 | 31, -0.05 |
| 30.7 | A | 7, -0.02 | 2, -0.01 | 33, -0.05 |
| 31.9 | A | 5, -0.02 | 5, -0.03 | 39, -0.06 |
| 32.2 | A | 4, -0.01 | 4, -0.03 | 42, -0.06 |
| 32.3 | A | 5, -0.02 | 5, -0.03 | 40, -0.06 |
| 33.1 | A | 7, -0.03 | 6, -0.04 | 27, -0.04 |
| 33.3 | A | 8, -0.03 | 4, -0.03 | 23, -0.04 |
| 37.1 | A | 12, -0.05 | 4, -0.03 | 25, -0.04 |
| 37.5 | A | 12, -0.05 | 6, -0.05 | 20, -0.04 |
| 38.4 | A | 10, -0.04 | 11, -0.09 | 14, -0.03 |
| 39.1 | A | 21, -0.09 | 6, -0.05 | 9, -0.02 |
| 39.7 | A | 23, -0.10 | 6, -0.05 | 5, -0.01 |
| 40.4 | A | 16, -0.07 | 13, -0.10 | 12, -0.02 |
| 40.9 | A | 17, -0.08 | 9, -0.08 | 15, -0.03 |
| 41.4 | A | 14, -0.06 | 7, -0.05 | 13, -0.03 |
| 41.8 | A | 15, -0.07 | 6, -0.05 | 15, -0.03 |
| 43.9 | A | 22, -0.11 | 8, -0.07 | 8, -0.02 |
| 44.5 | A | 22, -0.11 | 7, -0.06 | 5, -0.01 |
| 46.2 | A | 8, -0.04 | 14, -0.13 | 12, -0.03 |
| 47.9 | A | 23, -0.12 | 7, -0.06 | 9, -0.02 |
| 48.4 | A | 8, -0.04 | 12, -0.11 | 9, -0.02 |
| 49.2 | A | 20, -0.11 | 10, -0.10 | 6, -0.01 |
| 50.1 | A | 23, -0.12 | 8, -0.08 | 4, -0.01 |
| 50.4 | A | 16, -0.09 | 9, -0.09 | 15, -0.04 |
| 51.8 | A | 14, -0.09 | 14, -0.15 | 7, -0.02 |
| 52.0 | A | 17, -0.09 | 11, -0.10 | 8, -0.02 |
| 52.6 | A | 10, -0.06 | 16, -0.16 | 8, -0.02 |
| 53.4 | A | 14, -0.08 | 14, -0.15 | 5, -0.01 |
| 53.6 | A | 18, -0.10 | 14, -0.14 | 4, -0.01 |
| 55.1 | A | 22, -0.13 | 11, -0.12 | 6, -0.02 |
| 56.1 | A | 18, -0.11 | 13, -0.14 | 2, -0.01 |
| 56.5 | A | 19, -0.12 | 13, -0.14 | 3, -0.01 |
| 57.6 | A | 11, -0.07 | 16, -0.18 | 11, -0.03 |
| 58.5 | A | 4, -0.02 | 22, -0.25 | 7, -0.02 |
| 59.5 | A | 8, -0.05 | 18, -0.20 | 8, -0.02 |
| 60.8 | A | 15, -0.11 | 18, -0.22 | 3, -0.01 |
| 60.9 | A | 9, -0.05 | 18, -0.21 | 6, -0.02 |
| 61.6 | A | 8, -0.05 | 19, -0.23 | 3, -0.01 |
| 61.7 | A | 5, -0.04 | 20, -0.23 | 4, -0.01 |
| 62.8 | A | 9, -0.06 | 20, -0.24 | 2, -0.01 |
| 64.1 | A | 20, -0.14 | 16, -0.20 | 3, -0.01 |
| 68.6 | A | 16, -0.12 | 10, -0.13 | 7, -0.02 |
| 69.1 | A | 15, -0.11 | 10, -0.14 | 7, -0.02 |
| 80.5 | A | 3, -0.03 | 3, -0.04 | 2, -0.01 |
| 85.6 | A | 1, -0.01 | 1, -0.01 | 1, 0.00 |
| 91.1 | A | 5, -0.04 | 4, -0.06 | 4, -0.02 |
| 92.9 | A | 4, -0.04 | 3, -0.05 | 9, -0.04 |
| 97.5 | A | 4, -0.04 | 2, -0.04 | 16, -0.08 |
| 98.5 | A | 5, -0.06 | 3, -0.05 | 12, -0.06 |
| 98.7 | A | 5, -0.06 | 3, -0.05 | 10, -0.05 |
| 99.7 | A | 4, -0.05 | 4, -0.08 | 17, -0.08 |
| 101.3 | A | 4, -0.04 | 5, -0.10 | 17, -0.08 |
| 102.5 | A | 7, -0.08 | 2, -0.05 | 20, -0.10 |
| 103.3 | A | 7, -0.08 | 3, -0.05 | 21, -0.10 |
| 103.7 | A | 6, -0.07 | 2, -0.04 | 27, -0.13 |
| 105.3 | A | 8, -0.09 | 2, -0.04 | 30, -0.15 |
| 109.9 | A | 7, -0.08 | 2, -0.04 | 30, -0.16 |
| 110.1 | A | 10, -0.12 | 1, -0.02 | 30, -0.16 |
| 110.7 | A | 8, -0.09 | 1, -0.03 | 31, -0.17 |
| 112.0 | A | 7, -0.09 | 1, -0.02 | 34, -0.18 |
| 112.9 | A | 5, -0.06 | 1, -0.03 | 35, -0.19 |
| 113.8 | A | 7, -0.09 | 2, -0.05 | 20, -0.11 |
| 114.6 | A | 9, -0.11 | 1, -0.03 | 33, -0.18 |
| 114.7 | A | 8, -0.10 | 2, -0.03 | 33, -0.18 |
| 116.0 | A | 7, -0.09 | 1, -0.02 | 30, -0.16 |
| 117.2 | A | 5, -0.07 | 2, -0.05 | 25, -0.14 |
| 117.9 | A | 4, -0.05 | 1, -0.03 | 19, -0.11 |
| 120.1 | A | 6, -0.08 | 1, -0.03 | 11, -0.06 |
| 120.7 | A | 7, -0.10 | 1, -0.03 | 23, -0.13 |
| 121.6 | A | 8, -0.11 | 1, -0.03 | 24, -0.14 |
| 123.3 | A | 10, -0.14 | 1, -0.02 | 15, -0.08 |
| 124.3 | A | 10, -0.14 | 1, -0.02 | 19, -0.11 |
| 124.6 | A | 9, -0.13 | 1, -0.03 | 11, -0.07 |
| 127.1 | A | 13, -0.19 | 0, -0.01 | 16, -0.10 |
| 128.0 | A | 18, -0.12* | 0, -0.01 | 13, -0.08 |
| 128.3 | A | 39, -0.65* | 0, -0.01 | 4, -0.02 |
| 130.3 | A | 14, -0.32 | 0, -0.01 | 1, -0.01 |
| 130.6 | A | 42, -0.58 | 0, 0.00 | 3, -0.02 |
| 130.8 | A | 34, -0.34 | 0, 0.00 | 2, -0.01 |
| 135.3 | A | 56, -0.80 | 1, -0.02 | 1, -0.01 |
| 135.9 | A | 52, -0.75 | 1, -0.02 | 2, -0.01 |
| 136.5 | A | 57, -0.83 | 1, -0.02 | 0, 0.00 |
| 137.7 | A | 51, -0.74 | 1, -0.02 | 1, -0.01 |
| 138.2 | A | 48, -0.69 | 1, -0.02 | 1, 0.00 |
| 138.6 | A | 55, -0.81 | 0, -0.01 | 1, 0.00 |
| 138.8 | A | 50, -0.74 | 1, -0.02 | 1, -0.01 |
| 139.2 | A | 48, -0.71 | 1, -0.03 | 1, -0.01 |
| 139.8 | A | 52, -0.77 | 1, -0.02 | 1, 0.00 |
| 140.4 | A | 51, -0.76 | 1, -0.02 | 0, 0.00 |
| 141.4 | A | 49, -0.73 | 1, -0.02 | 0, 0.00 |
| 142.4 | A | 56, -0.84 | 0, -0.01 | 0, 0.00 |
| 143.0 | A | 54, -0.81 | 1, -0.03 | 0, 0.00 |
| 145.2 | A | 57, -0.88 | 1, -0.02 | 0, 0.00 |
| 145.8 | A | 57, -0.88 | 1, -0.02 | 0, 0.00 |
| 162.3 | A | 0, -0.01 | 64, -1.97 | 0, 0.00 |
| 163.7 | A | 1, -0.01 | 61, -1.91 | 0, 0.00 |
| 164.5 | A | 1, -0.01 | 64, -2.01 | 0, 0.00 |
| 165.1 | A | 0, -0.01 | 28, -1.12 | 0, 0.00 |
| 167.0 | A | 0, 0.00 | 57, -1.64 | 0, 0.00 |
| 169.9 | A | 0, -0.01 | 55, -1.75 | 0, 0.00 |
| 171.0 | A | 0, -0.01 | 65, -2.10 | 0, 0.00 |
| 171.4 | A | 0, -0.01 | 60, -1.91 | 0, 0.00 |
| 172.6 | A | 0, -0.01 | 63, -2.02 | 0, 0.00 |
| 173.5 | A | 1, -0.01 | 66, -2.16 | 0, 0.00 |
| 174.0 | A | 1, -0.01 | 55, -1.90 | 0, 0.00 |
| 174.2 | A | 0, -0.01 | 50, -1.60 | 0, 0.00 |
| 176.7 | A | 1, -0.01 | 66, -2.19 | 0, 0.00 |
| 178.8 | A | 0, 0.00 | 66, -2.24 | 0, 0.00 |
| 180.4 | A | 0, -0.01 | 43, -1.43 | 0, 0.00 |
| 182.1 | A | 0, -0.01 | 56, -2.07 | 0, 0.00 |
| 183.4 | A | 0, -0.01 | 52, -1.72 | 0, 0.00 |
| 183.7 | A | 0, -0.01 | 67, -2.35 | 0, 0.00 |
| 185.6 | A | 0, 0.00 | 59, -1.97 | 0, 0.00 |
| 186.7 | A | 0, -0.01 | 68, -2.40 | 0, 0.00 |
| 188.7 | A | 0, -0.01 | 39, -1.17 | 0, 0.00 |

For a small change of mass, or a mode that the element dominates, and unless the mode mixes with a near one of its own symmetry, a shift is close to ω[√(1 − s(1 − m/m′)) − 1], where m and m′ are the two masses and s is the element's share of the kinetic energy. That is exact for a diatomic molecule, and for any mode to first order in the change of mass. For the mode at 187 cm⁻¹ (A) with ⁶⁸Zn that is 186.7 × [√(1 − 0.684 × 0.0375) − 1] = -2.41 cm⁻¹, against -2.40 from the whole matrix. The shifts are harmonic, and leave out the change of volume and the disorder of a mixture of isotopes.

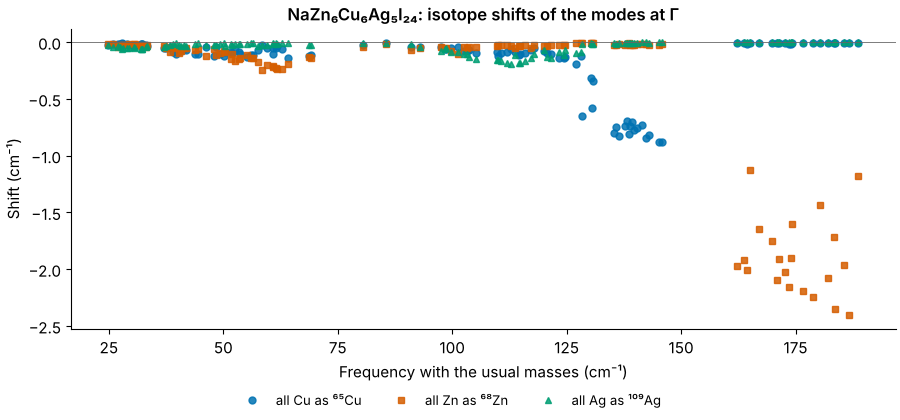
How far each real mode at Γ of ordering F2-1 (P1) moves when all atoms of one element are given another isotope's mass.
